# The search for the structures of Zn3Ag2As2O9

The nominal charges in Zn3Ag2As2O9 are Zn +2, Ag +1, As +5 and O -2. A search relaxed 26148 starts, in cells of up to 64 atoms, and found 2970 distinct states, numbered from the lowest. These energies come from a learned interatomic potential, not from DFT, and are for static structures at zero pressure. They are in meV per atom above the lowest state. A structure is given by its space group, its conventional cell in Å and degrees, and one atom of each site, with its Wyckoff position and fractional coordinates. Wave vectors and meshes refer to the primitive cell that was calculated, which isn't always the one printed. An atom's neighbours are those within 1.2 times the distance of its nearest, with each distance scaled by the two atoms' covalent radii, and any within the sum of those radii.

## The course of the search

Of the states, 6 lie within 5 meV/atom of the lowest, 25 within 10, 446 within 25, 1219 within 50 and 1963 within 100. After the first search, 3 more lineages each began from starts of their own, and then all were merged. Before the merger the first search ended at 0.0 meV/atom, and the others at 0.0, 0.0 and 0.0. Of the single starts from known types or random cells, 5 relaxed straight to the lowest state, or were merged with one that did; a search can also get there by changing other states. Within 50 meV/atom of it, starts reached 1208 states, 894 of them only once and 74 twice. By the Chao1 estimate about 5322 more in that range were missed.

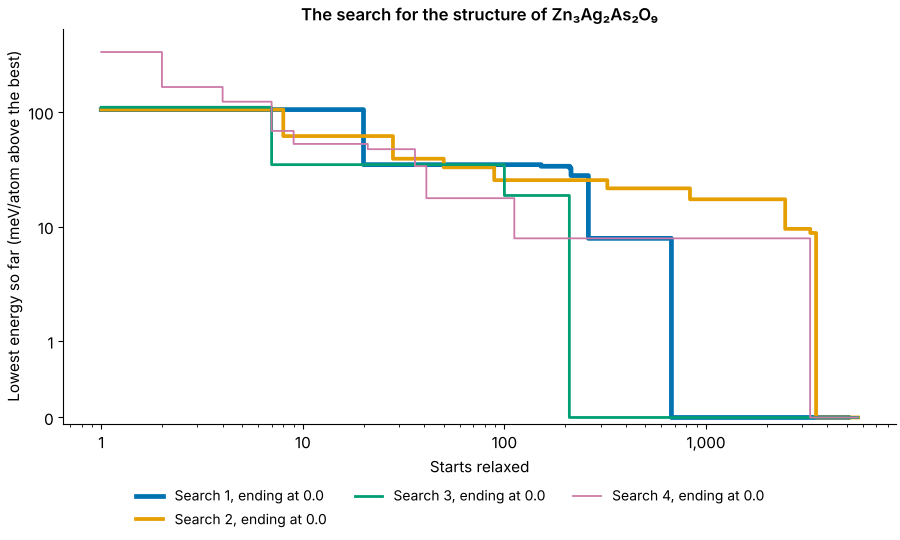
The lowest energy against the number of starts in 4 independent searches, which ended at 0.0, 0.0, 0.0 and 0.0 meV/atom above the lowest state. They were then merged, and 3,960 more starts, not shown, found nothing lower. The energy axis is linear up to 1 meV/atom and logarithmic above.

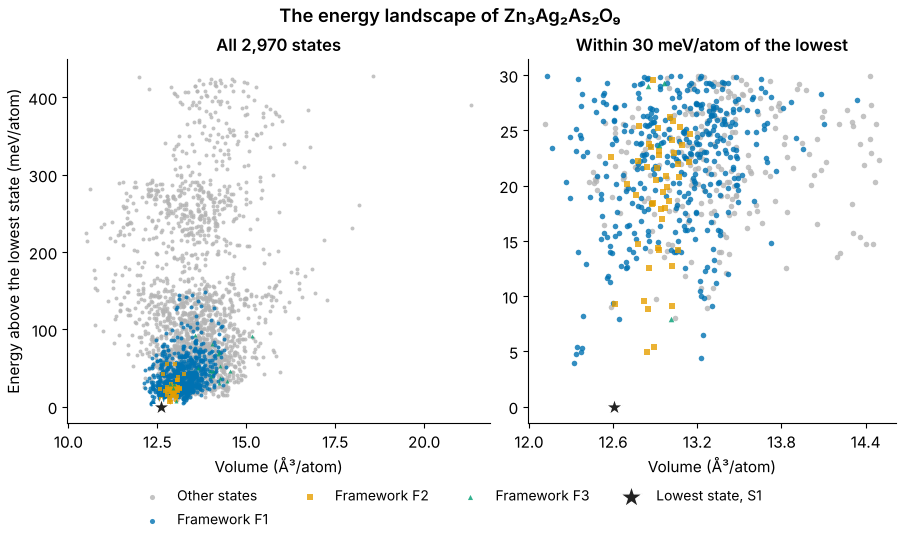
The energy and volume of the 2,970 states that the search relaxed fully, of which 661 lie within 30 meV/atom of the lowest. The lowest, S1, has space group P1 and 12.61 Å³/atom. Only the lower starts were followed to the end, so high states are under-counted. A framework's colour marks any state that loosely matches its geometry, in a cell of any size.

## The low-lying structures

S1, with 16 atoms in the cell that was calculated:
P1; a 5.647, b 5.781, c 6.720, α 104.3, β 104.0, γ 97.8
Zn 0.500 0.530 0.668
Zn 0.846 0.232 0.825
Zn 0.198 0.980 0.558
Ag 0.586 0.864 0.272
Ag 0.413 0.343 0.063
As 0.019 0.809 0.990
As 0.923 0.418 0.409
O 0.500 0.215 0.708
O 0.837 0.311 0.144
O 0.195 0.953 0.243
O 0.076 0.999 0.842
O 0.105 0.545 0.899
O 0.925 0.182 0.515
O 0.711 0.581 0.474
O 0.708 0.757 0.955
O 0.205 0.617 0.504
Zn has 4 or 5 O at 1.90–2.20 Å; Ag has 4 or 5 O at 2.31–2.76 Å; As has 4 O at 1.66–1.71 Å.
Volume 12.61 Å³/atom. Energy 0.0 meV/atom.
By those neighbours, the Zn polyhedra share corners and edges with one another and form sheets; the Ag polyhedra share corners with one another and form isolated groups; no two As share an anion. All the bonds between cations and anions together form a three-dimensional network.

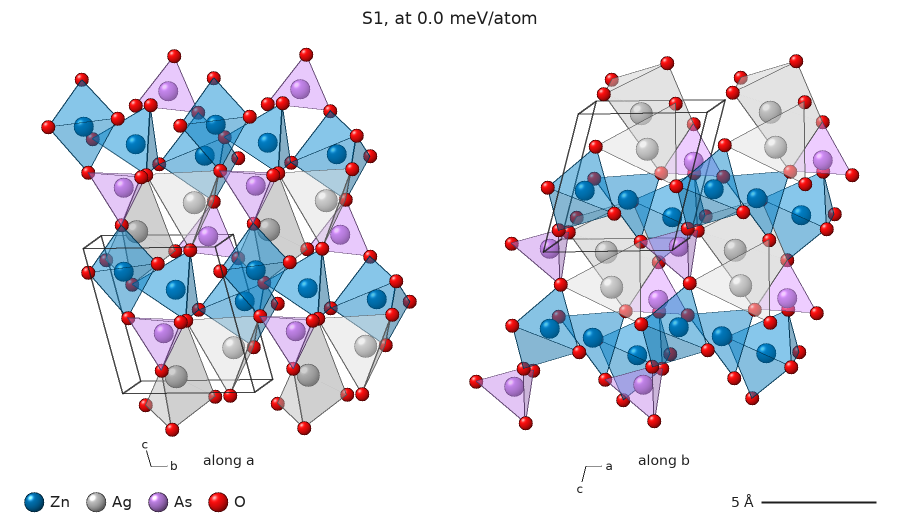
S1, at 0.0 meV/atom, seen along a (left) and along b (right), with its conventional cell outlined. Polyhedra are drawn round Zn, Ag and As.

S2, with 16 atoms in the cell that was calculated:
P1; a 5.679, b 5.733, c 6.490, α 98.1, β 107.9, γ 95.0
Zn 0.056 0.958 0.896
Zn 0.316 0.588 0.685
Zn 0.797 0.344 0.600
Ag 0.684 0.782 0.324
Ag 0.162 0.528 0.127
As 0.232 0.047 0.456
As 0.638 0.260 0.047
O 0.409 0.314 0.484
O 0.013 0.635 0.748
O 0.809 0.198 0.880
O 0.441 0.026 0.046
O 0.487 0.490 0.967
O 0.837 0.378 0.300
O 0.421 0.843 0.542
O 0.038 0.928 0.204
O 0.055 0.102 0.619
Zn has 4 or 5 O at 1.92–2.11 Å; Ag has 6 O at 2.37–2.82 Å (uncounted ones from 2.90); As has 4 O at 1.67–1.71 Å.
Volume 12.32 Å³/atom. Energy +3.9 meV/atom.
By those neighbours, the Zn polyhedra share corners and edges with one another and form sheets; the Ag polyhedra share corners and edges with one another and form chains; no two As share an anion. All the bonds between cations and anions together form a three-dimensional network.

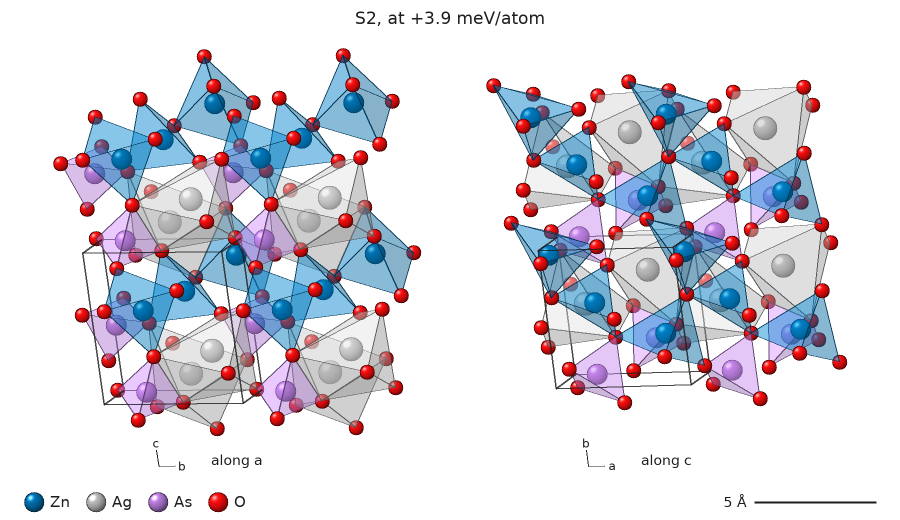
S2, at +3.9 meV/atom, seen along a (left) and along c (right), with its conventional cell outlined. Polyhedra are drawn round Zn, Ag and As.

S3, with 64 atoms in the cell that was calculated:
P21; a 9.098, b 9.575, c 9.722, α 90.0, β 92.0, γ 90.0
Zn 2a 0.062 0.516 0.511
Zn 2a 0.456 0.511 0.014
Zn 2a 0.843 0.496 0.731
Zn 2a 0.205 0.555 0.786
Zn 2a 0.512 0.209 0.262
Zn 2a 0.108 0.264 0.768
Ag 2a 0.485 0.843 0.280
Ag 2a 0.805 0.421 0.131
Ag 2a 0.905 0.872 0.785
Ag 2a 0.559 0.050 0.616
As 2a 0.265 0.237 0.491
As 2a 0.769 0.331 0.435
As 2a 0.696 0.723 0.969
As 2a 0.182 0.693 0.099
O 2a 0.211 0.657 0.586
O 2a 0.880 0.641 0.565
O 2a 0.543 0.815 0.920
O 2a 0.217 0.864 0.120
O 2a 0.920 0.416 0.384
O 2a 0.240 0.403 0.434
O 2a 0.329 0.597 0.148
O 2a 0.645 0.595 0.074
O 2a 0.717 0.733 0.336
O 2a 0.271 0.866 0.402
O 2a 0.243 0.166 0.182
O 2a 0.865 0.180 0.071
O 2a 0.956 0.131 0.805
O 2a 0.182 0.331 0.954
O 2a 0.426 0.172 0.440
O 2a 0.631 0.375 0.322
O 2a 0.952 0.946 0.297
O 2a 0.586 0.039 0.180
Zn has 4 or 5 O at 1.92–2.18 Å; Ag has 3 to 5 O at 2.26–2.71 Å; As has 4 O at 1.67–1.70 Å.
Volume 13.22 Å³/atom. Energy +4.4 meV/atom.
By those neighbours, the Zn polyhedra share corners and edges with one another and form chains; the Ag polyhedra share corners with one another and form isolated groups and chains; no two As share an anion. All the bonds between cations and anions together form a three-dimensional network.

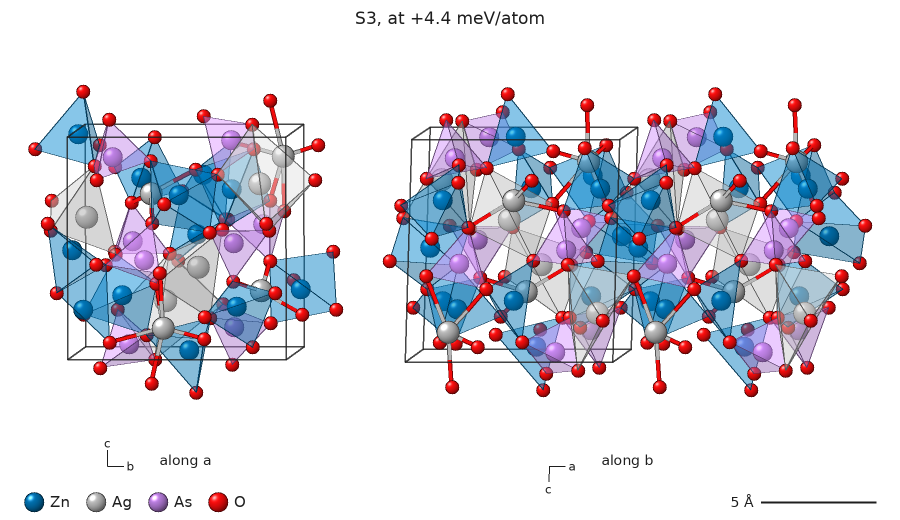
S3, at +4.4 meV/atom, seen along a (left) and along b (right), with its conventional cell outlined. Polyhedra are drawn round Zn, Ag and As where four to nine neighbours enclose it.

S4, with 64 atoms in the cell that was calculated:
P-1; a 5.654, b 5.736, c 12.498, α 79.1, β 83.1, γ 85.9
Zn 2i 0.336 0.950 0.777
Zn 2i 0.813 0.695 0.819
Zn 2i 0.702 0.307 0.673
Ag 2i 0.711 0.864 0.537
Ag 2i 0.223 0.886 0.059
As 2i 0.304 0.405 0.893
As 2i 0.197 0.610 0.600
O 2i 0.670 0.000 0.766
O 2i 0.125 0.730 0.474
O 2i 0.156 0.200 0.849
O 2i 0.564 0.457 0.815
O 2i 0.142 0.671 0.879
O 2i 0.934 0.562 0.680
O 2i 0.325 0.831 0.640
O 2i 0.377 0.364 0.608
O 2i 0.643 0.711 0.979
Zn has 4 or 5 O at 1.91–2.15 Å; Ag has 5 or 6 O at 2.34–2.67 Å; As has 4 O at 1.67–1.71 Å.
Volume 12.33 Å³/atom. Energy +4.8 meV/atom.
By those neighbours, the Zn polyhedra share corners and edges with one another and form sheets; the Ag polyhedra share edges with one another and form isolated groups and chains; no two As share an anion. All the bonds between cations and anions together form a three-dimensional network.

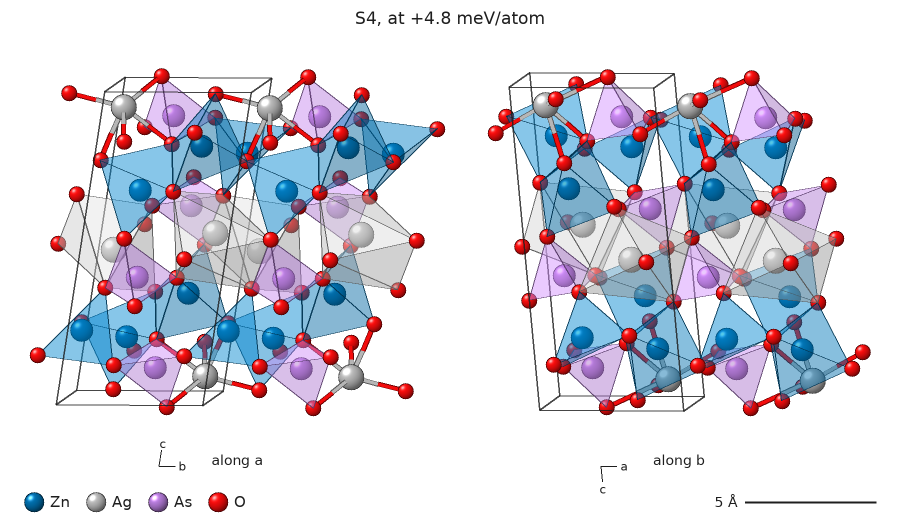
S4, at +4.8 meV/atom, seen along a (left) and along b (right), with its conventional cell outlined. Polyhedra are drawn round Zn, Ag and As where four to nine neighbours enclose it.

S5, with 64 atoms in the cell that was calculated:
P21; a 9.973, b 8.204, c 10.043, α 90.0, β 90.3, γ 90.0
Zn 2a 0.286 0.244 0.084
Zn 2a 0.283 0.285 0.436
Zn 2a 0.778 0.234 0.079
Zn 2a 0.777 0.243 0.437
Zn 2a 0.048 0.284 0.259
Zn 2a 0.541 0.241 0.255
Ag 2a 0.172 0.424 0.755
Ag 2a 0.336 0.588 0.247
Ag 2a 0.336 0.143 0.744
Ag 2a 0.151 0.857 0.238
As 2a 0.464 0.943 0.458
As 2a 0.472 0.912 0.040
As 2a 0.024 0.064 0.947
As 2a 0.032 0.072 0.524
O 2a 0.660 0.315 0.588
O 2a 0.658 0.287 0.926
O 2a 0.155 0.202 0.567
O 2a 0.040 0.205 0.829
O 2a 0.624 0.834 0.078
O 2a 0.618 0.886 0.412
O 2a 0.134 0.543 0.999
O 2a 0.125 0.614 0.429
O 2a 0.433 0.130 0.396
O 2a 0.447 0.090 0.118
O 2a 0.065 0.876 0.885
O 2a 0.066 0.890 0.593
O 2a 0.034 0.066 0.354
O 2a 0.131 0.097 0.076
O 2a 0.539 0.452 0.375
O 2a 0.532 0.437 0.126
O 2a 0.763 0.836 0.744
O 2a 0.727 0.183 0.260
Zn has 4 or 5 O at 1.91–2.11 Å; Ag has 5 to 7 O at 2.29–2.78 Å (uncounted ones from 2.80); As has 4 O at 1.66–1.71 Å.
Volume 12.84 Å³/atom. Energy +4.9 meV/atom.
By those neighbours, the Zn polyhedra share corners with one another and form chains; the Ag polyhedra share edges and faces with one another and form chains; no two As share an anion. All the bonds between cations and anions together form a three-dimensional network.

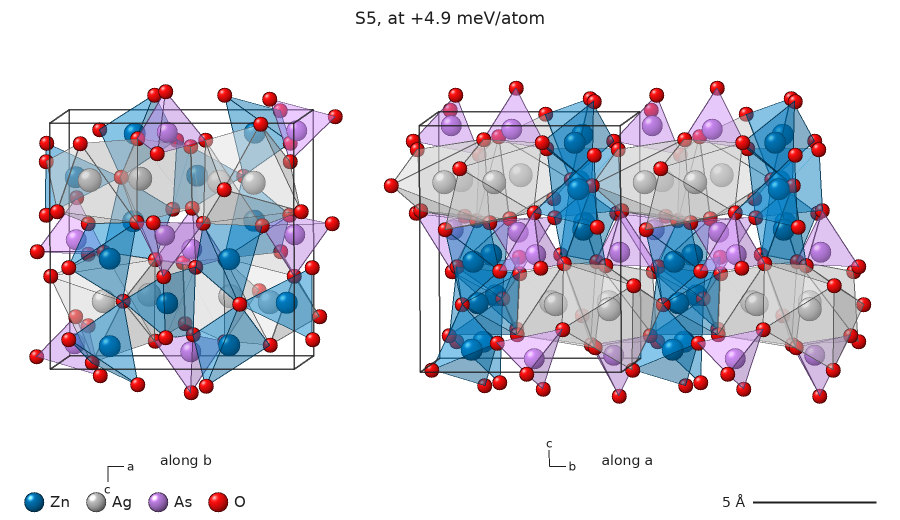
S5, at +4.9 meV/atom, seen along b (left) and along a (right), with its conventional cell outlined. Polyhedra are drawn round Zn, Ag and As.

S6, with 64 atoms in the cell that was calculated:
P-1; a 5.657, b 11.656, c 12.890, α 106.0, β 100.6, γ 96.3
Zn 2i 0.930 0.943 0.723
Zn 2i 0.297 0.822 0.827
Zn 2i 0.735 0.184 0.672
Zn 2i 0.016 0.450 0.735
Zn 2i 0.370 0.305 0.815
Zn 2i 0.682 0.685 0.693
Ag 2i 0.152 0.132 0.539
Ag 2i 0.097 0.642 0.563
Ag 2i 0.178 0.134 0.029
Ag 2i 0.059 0.632 0.055
As 2i 0.633 0.096 0.898
As 2i 0.387 0.912 0.613
As 2i 0.489 0.597 0.900
As 2i 0.469 0.405 0.600
O 2i 0.992 0.782 0.716
O 2i 0.238 0.822 0.487
O 2i 0.851 0.013 0.865
O 2i 0.597 0.184 0.812
O 2i 0.370 0.010 0.891
O 2i 0.476 0.835 0.701
O 2i 0.191 0.006 0.655
O 2i 0.660 0.993 0.613
O 2i 0.027 0.295 0.755
O 2i 0.480 0.360 0.468
O 2i 0.524 0.691 0.820
O 2i 0.598 0.468 0.860
O 2i 0.464 0.285 0.652
O 2i 0.215 0.465 0.619
O 2i 0.185 0.559 0.885
O 2i 0.729 0.505 0.667
O 2i 0.236 0.812 0.973
O 2i 0.348 0.317 0.975
Zn has 4 or 5 O at 1.90–2.22 Å; Ag has 4 to 7 O at 2.31–2.86 Å (uncounted ones from 2.82); As has 4 O at 1.66–1.72 Å.
Volume 12.37 Å³/atom. Energy +5.0 meV/atom.
By those neighbours, the Zn polyhedra share corners and edges with one another and form sheets; the Ag polyhedra share corners and edges with one another and form isolated groups and chains; no two As share an anion. All the bonds between cations and anions together form a three-dimensional network.

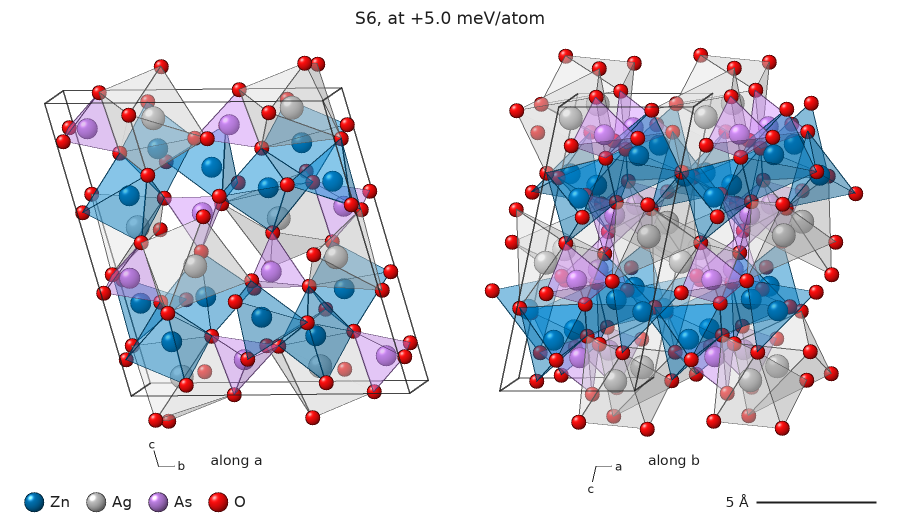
S6, at +5.0 meV/atom, seen along a (left) and along b (right), with its conventional cell outlined. Polyhedra are drawn round Zn, Ag and As.

S7, with 32 atoms in the cell that was calculated:
P1; a 5.655, b 6.577, c 11.449, α 106.5, β 95.8, γ 100.5
Zn 0.058 0.876 0.526
Zn 0.698 0.729 0.679
Zn 0.375 0.626 0.901
Zn 0.013 0.909 0.041
Zn 0.648 0.695 0.162
Zn 0.437 0.594 0.406
Ag 0.780 0.372 0.864
Ag 0.618 0.136 0.598
Ag 0.875 0.300 0.340
Ag 0.569 0.151 0.078
As 0.137 0.462 0.621
As 0.197 0.052 0.818
As 0.103 0.472 0.129
As 0.344 0.046 0.322
O 0.413 0.544 0.716
O 0.716 0.773 0.522
O 0.253 0.911 0.919
O 0.892 0.025 0.787
O 0.305 0.952 0.688
O 0.355 0.306 0.893
O 0.934 0.547 0.712
O 0.040 0.195 0.558
O 0.148 0.568 0.503
O 0.379 0.494 0.213
O 0.693 0.722 0.002
O 0.290 0.875 0.406
O 0.560 0.974 0.236
O 0.091 0.039 0.230
O 0.475 0.296 0.419
O 0.901 0.556 0.221
O 0.973 0.217 0.042
O 0.160 0.633 0.039
Zn has 4 or 5 O at 1.91–2.16 Å; Ag has 4 to 7 O at 2.34–2.88 Å (uncounted ones from 2.85); As has 4 O at 1.66–1.72 Å.
Volume 12.38 Å³/atom. Energy +5.3 meV/atom.
By those neighbours, the Zn polyhedra share corners and edges with one another and form sheets; the Ag polyhedra share corners and edges with one another and form chains; no two As share an anion. All the bonds between cations and anions together form a three-dimensional network.

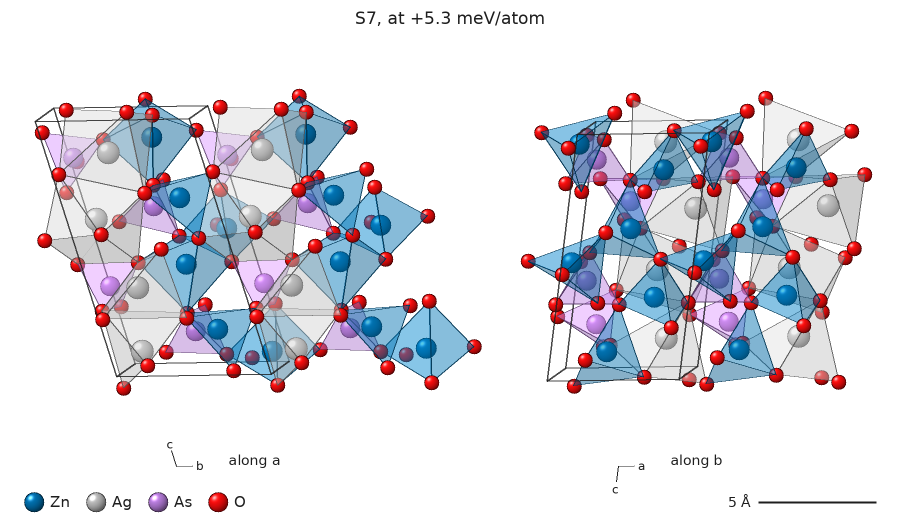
S7, at +5.3 meV/atom, seen along a (left) and along b (right), with its conventional cell outlined. Polyhedra are drawn round Zn, Ag and As.

S8, with 64 atoms in the cell that was calculated:
P1; a 5.685, b 6.530, c 21.709, α 87.0, β 83.7, γ 80.7
Zn 0.844 0.999 0.624
Zn 0.281 0.721 0.560
Zn 0.486 0.212 0.746
Zn 0.602 0.209 0.883
Zn 0.039 0.988 0.806
Zn 0.161 0.419 0.995
Zn 0.297 0.478 0.126
Zn 0.721 0.205 0.065
Zn 0.959 0.693 0.246
Zn 0.087 0.735 0.377
Zn 0.517 0.463 0.310
Zn 0.724 0.951 0.495
Ag 0.967 0.479 0.714
Ag 0.820 0.519 0.586
Ag 0.583 0.655 0.976
Ag 0.563 0.761 0.843
Ag 0.421 0.940 0.218
Ag 0.264 0.981 0.083
Ag 0.196 0.198 0.467
Ag 0.056 0.259 0.337
As 0.446 0.722 0.706
As 0.322 0.207 0.604
As 0.026 0.953 0.953
As 0.074 0.447 0.855
As 0.905 0.202 0.205
As 0.771 0.684 0.109
As 0.679 0.462 0.455
As 0.561 0.948 0.354
O 0.961 0.854 0.550
O 0.253 0.410 0.555
O 0.715 0.763 0.669
O 0.330 0.935 0.746
O 0.263 0.673 0.655
O 0.421 0.999 0.559
O 0.067 0.176 0.649
O 0.516 0.520 0.755
O 0.545 0.222 0.649
O 0.702 0.088 0.804
O 0.007 0.684 0.823
O 0.141 0.736 0.991
O 0.576 0.674 0.498
O 0.203 0.992 0.888
O 0.145 0.285 0.795
O 0.829 0.402 0.901
O 0.739 0.963 0.937
O 0.303 0.414 0.901
O 0.425 0.374 0.046
O 0.682 0.895 0.065
O 0.165 0.235 0.163
O 0.816 0.414 0.249
O 0.699 0.161 0.160
O 0.873 0.478 0.065
O 0.527 0.641 0.156
O 0.985 0.001 0.254
O 0.004 0.707 0.150
O 0.199 0.598 0.301
O 0.488 0.153 0.306
O 0.751 0.258 0.504
O 0.028 0.143 0.005
O 0.487 0.420 0.406
O 0.655 0.741 0.309
O 0.310 0.915 0.401
O 0.946 0.501 0.418
O 0.786 0.963 0.399
Zn has 4 or 5 O at 1.91–2.14 Å; Ag has 4 to 7 O at 2.34–2.89 Å (uncounted ones from 2.84); As has 4 O at 1.66–1.72 Å.
Volume 12.34 Å³/atom. Energy +5.4 meV/atom.
By those neighbours, the Zn polyhedra share corners and edges with one another and form sheets; the Ag polyhedra share corners and edges with one another and form chains; no two As share an anion. All the bonds between cations and anions together form a three-dimensional network.

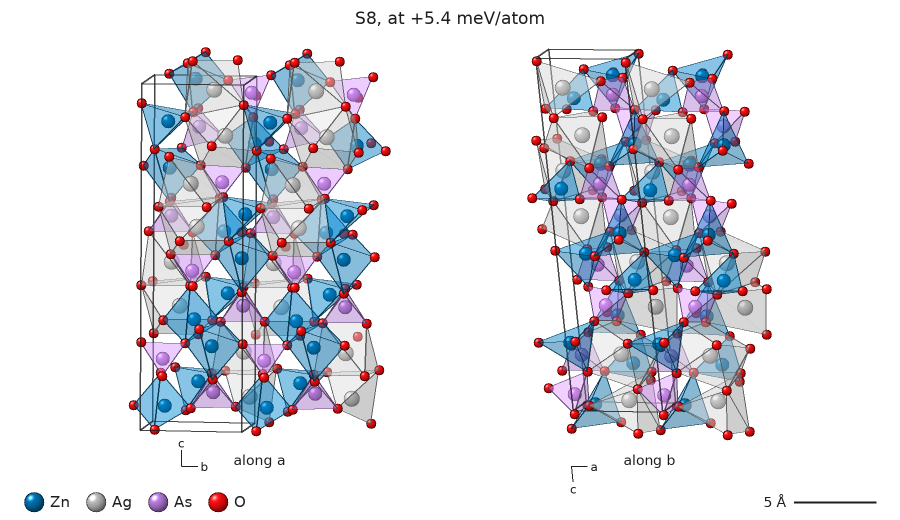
S8, at +5.4 meV/atom, seen along a (left) and along b (right), with its conventional cell outlined. Polyhedra are drawn round Zn, Ag and As.

S9, with 64 atoms in the cell that was calculated:
Pc; a 8.280, b 9.969, c 12.710, α 90.0, β 128.2, γ 90.0
Zn 2a 0.784 0.786 0.061
Zn 2a 0.154 0.787 0.413
Zn 2a 0.814 0.285 0.065
Zn 2a 0.184 0.276 0.423
Zn 2a 0.960 0.549 0.252
Zn 2a 0.995 0.042 0.239
Ag 2a 0.316 0.680 0.745
Ag 2a 0.643 0.835 0.237
Ag 2a 0.616 0.830 0.749
Ag 2a 0.399 0.649 0.266
As 2a 0.517 0.963 0.450
As 2a 0.102 0.973 0.032
As 2a 0.916 0.537 0.980
As 2a 0.472 0.525 0.556
O 2a 0.265 0.155 0.572
O 2a 0.606 0.165 0.910
O 2a 0.445 0.538 0.675
O 2a 0.760 0.669 0.929
O 2a 0.313 0.369 0.927
O 2a 0.214 0.127 0.076
O 2a 0.542 0.115 0.406
O 2a 0.898 0.739 0.240
O 2a 0.808 0.615 0.429
O 2a 0.446 0.367 0.499
O 2a 0.267 0.939 0.376
O 2a 0.980 0.943 0.097
O 2a 0.042 0.557 0.914
O 2a 0.715 0.570 0.621
O 2a 0.074 0.539 0.149
O 2a 0.925 0.025 0.365
O 2a 0.662 0.043 0.117
O 2a 0.051 0.229 0.239
Zn has 4 or 5 O at 1.91–2.17 Å; Ag has 5 or 6 O at 2.27–2.78 Å (uncounted ones from 2.74); As has 4 O at 1.66–1.70 Å.
Volume 12.89 Å³/atom. Energy +5.4 meV/atom.
By those neighbours, the Zn polyhedra share corners with one another and form chains; the Ag polyhedra share edges with one another and form chains; no two As share an anion. All the bonds between cations and anions together form a three-dimensional network.

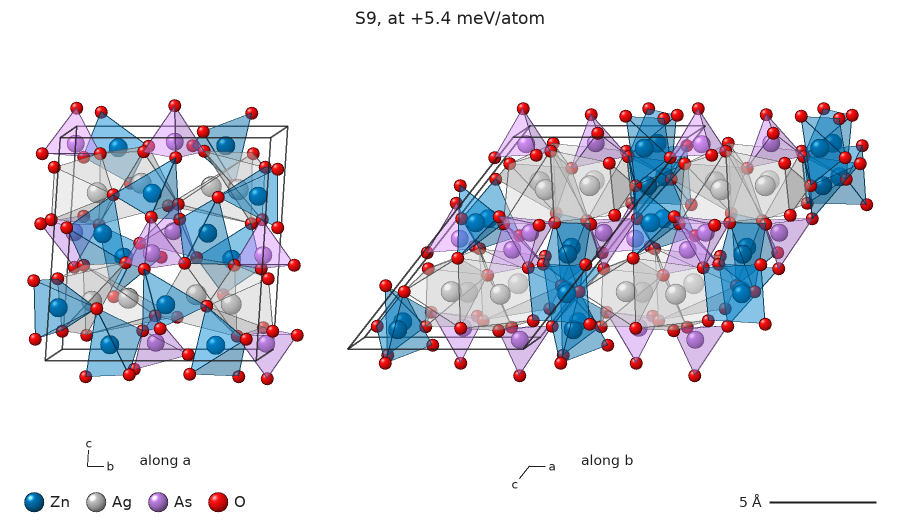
S9, at +5.4 meV/atom, seen along a (left) and along b (right), with its conventional cell outlined. Polyhedra are drawn round Zn, Ag and As.

S10, with 64 atoms in the cell that was calculated:
P1; a 9.074, b 9.593, c 9.750, α 90.7, β 93.3, γ 90.4
Zn 0.305 0.513 0.516
Zn 0.701 0.502 0.025
Zn 0.176 0.029 0.489
Zn 0.788 0.024 0.978
Zn 0.089 0.500 0.744
Zn 0.456 0.554 0.803
Zn 0.048 0.008 0.180
Zn 0.414 0.993 0.284
Zn 0.774 0.202 0.259
Zn 0.354 0.267 0.765
Zn 0.737 0.679 0.739
Zn 0.185 0.744 0.302
Ag 0.733 0.827 0.265
Ag 0.300 0.326 0.221
Ag 0.762 0.312 0.742
Ag 0.150 0.885 0.798
Ag 0.458 0.899 0.877
Ag 0.794 0.026 0.550
Ag 0.686 0.545 0.379
Ag 0.038 0.454 0.141
As 0.509 0.244 0.492
As 0.006 0.335 0.448
As 0.924 0.739 0.971
As 0.419 0.673 0.111
As 0.439 0.819 0.547
As 0.976 0.739 0.524
As 0.071 0.206 0.913
As 0.542 0.218 0.032
O 0.355 0.696 0.443
O 0.113 0.645 0.595
O 0.773 0.828 0.906
O 0.476 0.833 0.164
O 0.360 0.154 0.427
O 0.020 0.160 0.433
O 0.058 0.381 0.908
O 0.702 0.302 0.082
O 0.158 0.416 0.395
O 0.486 0.413 0.451
O 0.556 0.561 0.155
O 0.866 0.629 0.090
O 0.000 0.907 0.580
O 0.315 0.925 0.617
O 0.587 0.090 0.923
O 0.908 0.133 0.860
O 0.979 0.731 0.351
O 0.550 0.910 0.449
O 0.480 0.155 0.177
O 0.119 0.170 0.078
O 0.964 0.380 0.607
O 0.526 0.222 0.663
O 0.386 0.683 0.939
O 0.971 0.657 0.827
O 0.195 0.142 0.805
O 0.423 0.328 0.956
O 0.668 0.188 0.432
O 0.875 0.377 0.324
O 0.057 0.851 0.028
O 0.262 0.614 0.175
O 0.523 0.735 0.681
O 0.803 0.687 0.554
O 0.204 0.944 0.304
O 0.835 0.030 0.175
O 0.299 0.455 0.707
O 0.663 0.518 0.831
Zn has 4 or 5 O at 1.91–2.32 Å; Ag has 3 to 5 O at 2.19–2.75 Å (uncounted ones from 2.74); As has 4 O at 1.67–1.71 Å.
Volume 13.24 Å³/atom. Energy +6.4 meV/atom.
By those neighbours, the Zn polyhedra share corners and edges with one another and form a three-dimensional network; the Ag polyhedra share corners with one another and form isolated groups; no two As share an anion. All the bonds between cations and anions together form a three-dimensional network.

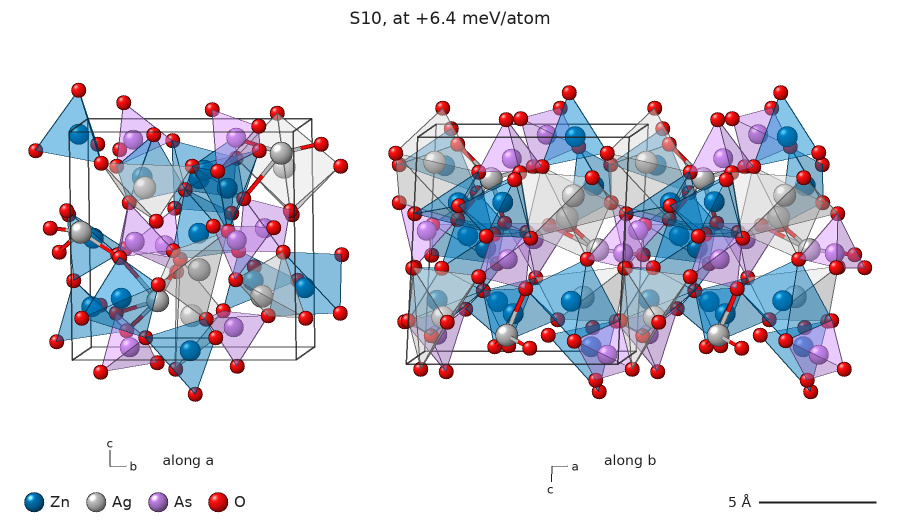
S10, at +6.4 meV/atom, seen along a (left) and along b (right), with its conventional cell outlined. Polyhedra are drawn round Zn, Ag and As where four to nine neighbours enclose it.

S11, with 16 atoms in the cell that was calculated:
P1; a 5.644, b 6.446, c 6.480, α 74.4, β 66.5, γ 83.7
Zn 0.218 0.240 0.170
Zn 0.740 0.975 0.181
Zn 0.207 0.244 0.698
Ag 0.474 0.688 0.729
Ag 0.807 0.533 0.987
As 0.717 0.118 0.701
As 0.194 0.700 0.339
O 0.885 0.754 0.373
O 0.529 0.077 0.566
O 0.218 0.562 0.590
O 0.359 0.932 0.260
O 0.794 0.897 0.871
O 0.543 0.291 0.859
O 0.002 0.231 0.509
O 0.987 0.208 0.026
O 0.329 0.551 0.142
Zn has 4 or 5 O at 1.94–2.10 Å; Ag has 4 or 5 O at 2.22–2.66 Å (uncounted ones from 2.74); As has 4 O at 1.68–1.70 Å.
Volume 13.01 Å³/atom. Energy +7.9 meV/atom.
By those neighbours, the Zn polyhedra share corners with one another and form sheets; the Ag polyhedra share corners with one another and form chains; no two As share an anion. All the bonds between cations and anions together form a three-dimensional network.

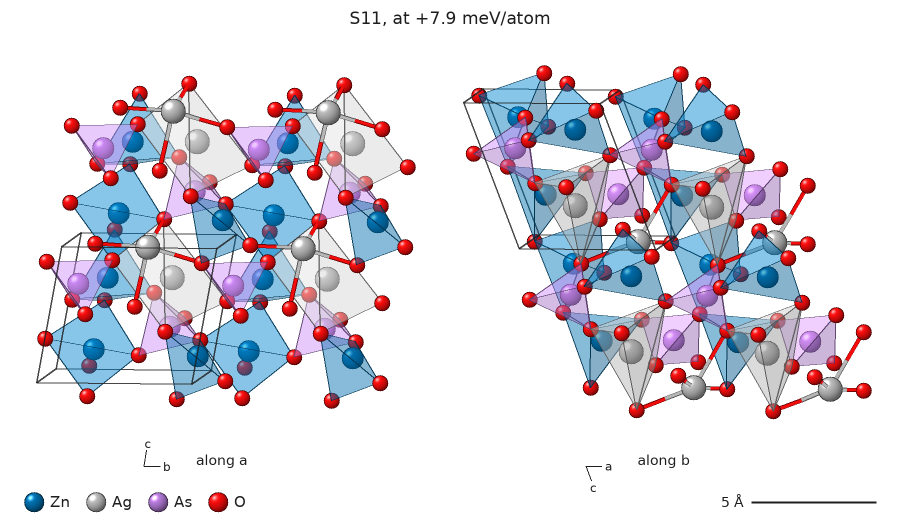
S11, at +7.9 meV/atom, seen along a (left) and along b (right), with its conventional cell outlined. Polyhedra are drawn round Zn, Ag and As where four to nine neighbours enclose it.

S12, with 64 atoms in the cell that was calculated:
P1; a 5.785, b 11.313, c 12.735, α 97.7, β 97.2, γ 98.0
Zn 0.974 0.063 0.608
Zn 0.482 0.944 0.666
Zn 0.601 0.198 0.529
Zn 0.469 0.811 0.109
Zn 0.976 0.691 0.164
Zn 0.095 0.947 0.031
Zn 0.160 0.580 0.604
Zn 0.495 0.438 0.674
Zn 0.609 0.705 0.533
Zn 0.472 0.315 0.112
Zn 0.977 0.191 0.165
Zn 0.098 0.447 0.032
Ag 0.089 0.170 0.914
Ag 0.501 0.206 0.809
Ag 0.570 0.923 0.410
Ag 0.990 0.960 0.306
Ag 0.086 0.669 0.907
Ag 0.523 0.707 0.809
Ag 0.602 0.439 0.433
Ag 0.996 0.453 0.305
As 0.991 0.340 0.742
As 0.591 0.993 0.950
As 0.488 0.091 0.238
As 0.082 0.750 0.445
As 0.993 0.843 0.739
As 0.595 0.493 0.952
As 0.488 0.591 0.242
As 0.096 0.245 0.449
O 0.553 0.346 0.968
O 0.639 0.055 0.589
O 0.344 0.808 0.523
O 0.373 0.059 0.996
O 0.004 0.357 0.875
O 0.703 0.314 0.687
O 0.118 0.217 0.708
O 0.146 0.958 0.691
O 0.610 0.019 0.824
O 0.055 0.098 0.466
O 0.136 0.802 0.087
O 0.857 0.558 0.027
O 0.866 0.819 0.490
O 0.515 0.114 0.371
O 0.199 0.065 0.186
O 0.614 0.968 0.204
O 0.640 0.709 0.195
O 0.110 0.774 0.320
O 0.554 0.846 0.966
O 0.490 0.571 0.598
O 0.361 0.308 0.523
O 0.374 0.560 0.994
O 0.011 0.866 0.872
O 0.706 0.819 0.684
O 0.116 0.718 0.710
O 0.150 0.458 0.703
O 0.627 0.519 0.827
O 0.015 0.603 0.462
O 0.138 0.305 0.092
O 0.855 0.057 0.024
O 0.879 0.312 0.496
O 0.508 0.615 0.375
O 0.200 0.566 0.188
O 0.619 0.470 0.209
O 0.641 0.208 0.192
O 0.110 0.269 0.323
Zn has 4 or 5 O at 1.90–2.24 Å; Ag has 4 or 5 O at 2.30–2.77 Å; As has 4 O at 1.66–1.71 Å.
Volume 12.64 Å³/atom. Energy +7.9 meV/atom.
By those neighbours, the Zn polyhedra share corners and edges with one another and form sheets; the Ag polyhedra share corners with one another and form isolated groups; no two As share an anion. All the bonds between cations and anions together form a three-dimensional network.

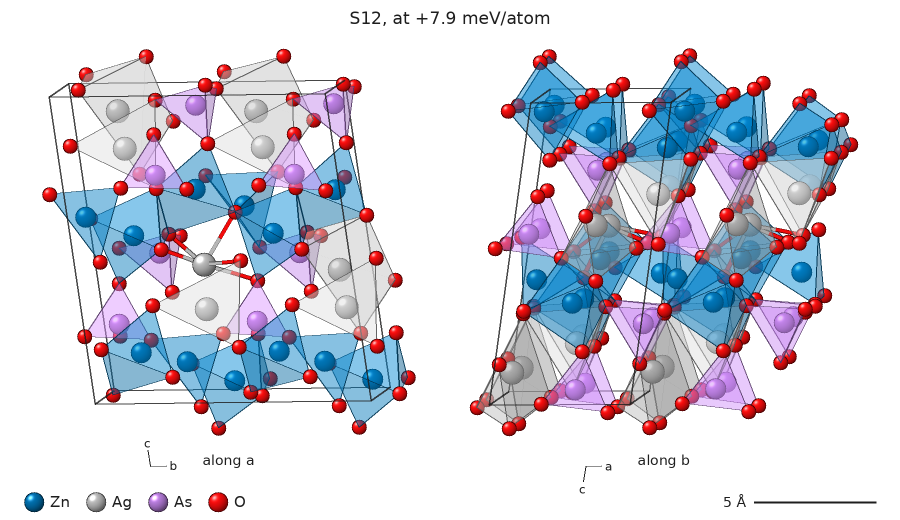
S12, at +7.9 meV/atom, seen along a (left) and along b (right), with its conventional cell outlined. Polyhedra are drawn round Zn, Ag and As where four to nine neighbours enclose it.

S13, with 64 atoms in the cell that was calculated:
P1; a 5.566, b 10.167, c 14.773, α 89.8, β 87.0, γ 90.0
Zn 0.258 0.319 0.883
Zn 0.859 0.650 0.372
Zn 0.883 0.156 0.129
Zn 0.292 0.820 0.617
Zn 0.707 0.338 0.757
Zn 0.389 0.647 0.255
Zn 0.381 0.150 0.244
Zn 0.844 0.836 0.744
Zn 0.727 0.394 0.251
Zn 0.397 0.594 0.769
Zn 0.159 0.091 0.737
Zn 0.736 0.893 0.248
Ag 0.765 0.102 0.380
Ag 0.875 0.616 0.125
Ag 0.204 0.403 0.644
Ag 0.334 0.899 0.867
Ag 0.204 0.144 0.509
Ag 0.758 0.844 0.009
Ag 0.658 0.348 0.495
Ag 0.365 0.651 0.995
As 0.291 0.392 0.112
As 0.234 0.895 0.389
As 0.790 0.107 0.903
As 0.750 0.606 0.599
As 0.889 0.588 0.875
As 0.668 0.092 0.631
As 0.241 0.899 0.122
As 0.184 0.398 0.379
O 0.913 0.431 0.845
O 0.185 0.561 0.354
O 0.214 0.062 0.143
O 0.645 0.933 0.656
O 0.387 0.408 0.775
O 0.714 0.583 0.266
O 0.709 0.081 0.235
O 0.166 0.905 0.728
O 0.701 0.676 0.809
O 0.403 0.321 0.316
O 0.036 0.818 0.190
O 0.858 0.175 0.697
O 0.397 0.166 0.650
O 0.159 0.664 0.858
O 0.911 0.337 0.357
O 0.513 0.836 0.144
O 0.451 0.811 0.328
O 0.039 0.323 0.163
O 0.964 0.708 0.633
O 0.585 0.209 0.864
O 0.187 0.866 0.014
O 0.772 0.124 0.525
O 0.780 0.606 0.981
O 0.233 0.373 0.488
O 0.296 0.551 0.145
O 0.790 0.452 0.639
O 0.748 0.953 0.863
O 0.234 0.053 0.354
O 0.074 0.153 0.864
O 0.955 0.836 0.373
O 0.538 0.312 0.146
O 0.475 0.658 0.644
O 0.724 0.591 0.488
O 0.271 0.401 0.000
O 0.293 0.902 0.499
O 0.776 0.093 0.016
Zn has 4 or 5 O at 1.89–2.34 Å (uncounted ones from 2.33); Ag has 3 to 5 O at 2.17–2.64 Å (uncounted ones from 2.67); As has 4 O at 1.66–1.72 Å.
Volume 13.04 Å³/atom. Energy +8.1 meV/atom.
By those neighbours, the Zn polyhedra share corners and edges with one another and form sheets; the Ag polyhedra share corners and edges with one another and form chains; no two As share an anion. All the bonds between cations and anions together form a three-dimensional network.

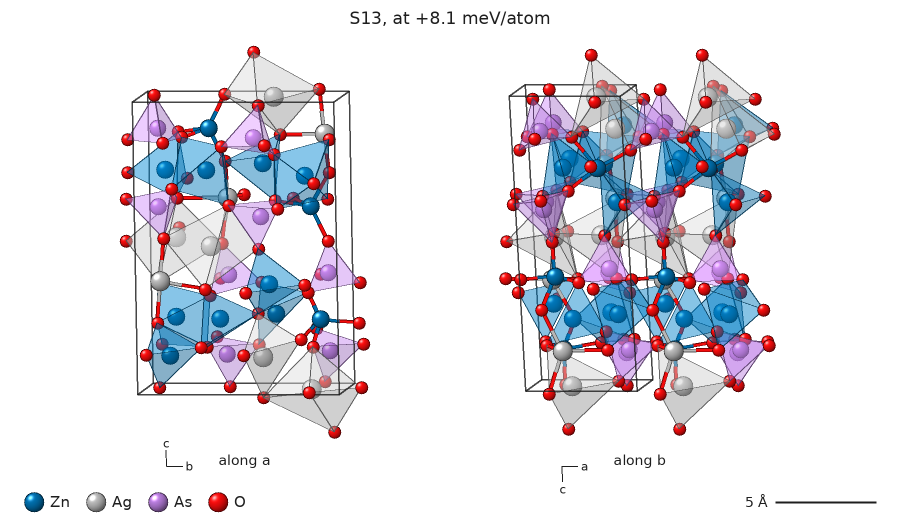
S13, at +8.1 meV/atom, seen along a (left) and along b (right), with its conventional cell outlined. Polyhedra are drawn round Zn, Ag and As where four to nine neighbours enclose it.

S14, with 64 atoms in the cell that was calculated:
P1; a 5.681, b 11.441, c 13.127, α 107.4, β 99.8, γ 95.3
Zn 0.431 0.243 0.821
Zn 0.803 0.125 0.929
Zn 0.215 0.488 0.775
Zn 0.476 0.760 0.838
Zn 0.832 0.610 0.916
Zn 0.174 0.983 0.783
Zn 0.433 0.249 0.318
Zn 0.799 0.124 0.426
Zn 0.205 0.493 0.273
Zn 0.475 0.764 0.340
Zn 0.821 0.613 0.417
Zn 0.168 0.990 0.282
Ag 0.650 0.425 0.628
Ag 0.364 0.177 0.551
Ag 0.613 0.936 0.656
Ag 0.398 0.670 0.542
Ag 0.650 0.430 0.129
Ag 0.358 0.157 0.042
Ag 0.565 0.954 0.157
Ag 0.389 0.684 0.046
As 0.121 0.407 0.999
As 0.885 0.204 0.705
As 0.979 0.903 0.998
As 0.918 0.698 0.705
As 0.121 0.408 0.499
As 0.891 0.216 0.210
As 0.101 0.910 0.500
As 0.903 0.709 0.206
O 0.475 0.090 0.849
O 0.757 0.113 0.577
O 0.341 0.324 0.962
O 0.063 0.488 0.912
O 0.873 0.314 0.995
O 0.935 0.114 0.785
O 0.679 0.296 0.747
O 0.255 0.503 0.625
O 0.157 0.292 0.720
O 0.493 0.604 0.862
O 0.819 0.622 0.573
O 0.191 0.998 0.632
O 0.032 0.998 0.923
O 0.084 0.769 0.952
O 0.931 0.586 0.763
O 0.713 0.791 0.746
O 0.676 0.870 0.986
O 0.191 0.794 0.741
O 0.486 0.089 0.330
O 0.762 0.126 0.083
O 0.341 0.326 0.458
O 0.063 0.494 0.415
O 0.877 0.313 0.498
O 0.954 0.130 0.292
O 0.690 0.310 0.253
O 0.245 0.506 0.124
O 0.163 0.301 0.220
O 0.484 0.605 0.359
O 0.804 0.629 0.074
O 0.139 0.983 0.123
O 0.058 0.010 0.427
O 0.347 0.844 0.472
O 0.934 0.604 0.273
O 0.691 0.798 0.244
O 0.853 0.807 0.473
O 0.174 0.802 0.239
Zn has 4 or 5 O at 1.89–2.16 Å; Ag has 5 or 6 O at 2.35–2.82 Å (uncounted ones from 2.88); As has 4 O at 1.66–1.72 Å.
Volume 12.39 Å³/atom. Energy +8.2 meV/atom.
By those neighbours, the Zn polyhedra share corners and edges with one another and form sheets; the Ag polyhedra share corners and edges with one another and form chains; no two As share an anion. All the bonds between cations and anions together form a three-dimensional network.

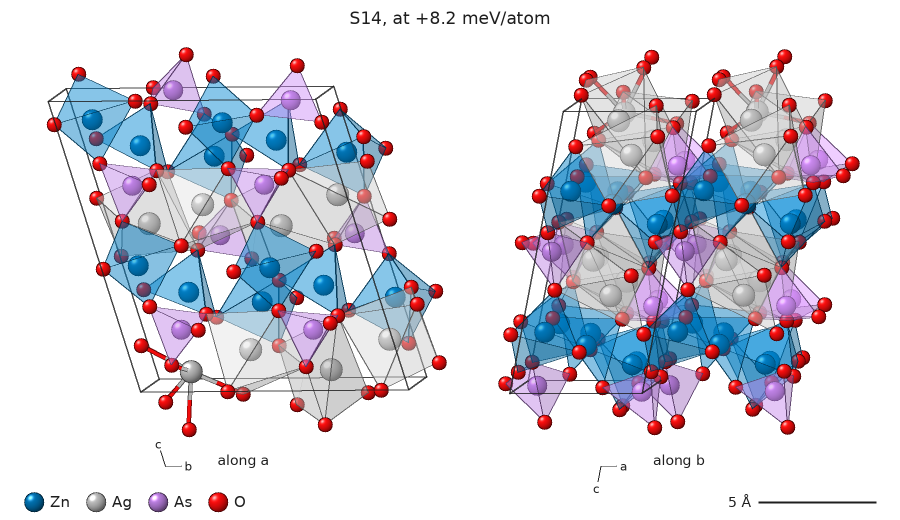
S14, at +8.2 meV/atom, seen along a (left) and along b (right), with its conventional cell outlined. Polyhedra are drawn round Zn, Ag and As where four to nine neighbours enclose it.

S15, with 64 atoms in the cell that was calculated:
P1; a 8.218, b 9.985, c 10.024, α 89.8, β 89.4, γ 89.0
Zn 0.250 0.961 0.086
Zn 0.278 0.959 0.436
Zn 0.766 0.523 0.935
Zn 0.779 0.524 0.570
Zn 0.233 0.474 0.076
Zn 0.246 0.469 0.433
Zn 0.739 0.031 0.931
Zn 0.742 0.028 0.567
Zn 0.284 0.198 0.252
Zn 0.765 0.290 0.746
Zn 0.245 0.705 0.257
Zn 0.742 0.789 0.753
Ag 0.429 0.077 0.754
Ag 0.593 0.908 0.255
Ag 0.082 0.583 0.758
Ag 0.925 0.417 0.246
Ag 0.142 0.920 0.747
Ag 0.859 0.100 0.237
Ag 0.346 0.398 0.746
Ag 0.654 0.599 0.255
As 0.942 0.777 0.466
As 0.928 0.781 0.042
As 0.070 0.223 0.944
As 0.069 0.217 0.521
As 0.579 0.279 0.461
As 0.564 0.288 0.038
As 0.424 0.721 0.964
As 0.441 0.710 0.546
O 0.313 0.585 0.587
O 0.296 0.594 0.926
O 0.811 0.901 0.422
O 0.795 0.907 0.081
O 0.200 0.093 0.564
O 0.210 0.201 0.826
O 0.708 0.404 0.423
O 0.684 0.412 0.090
O 0.865 0.628 0.083
O 0.889 0.623 0.421
O 0.380 0.864 0.593
O 0.353 0.876 0.924
O 0.627 0.133 0.081
O 0.637 0.125 0.412
O 0.115 0.373 0.567
O 0.047 0.383 0.995
O 0.126 0.810 0.400
O 0.104 0.808 0.120
O 0.886 0.180 0.884
O 0.888 0.184 0.593
O 0.397 0.314 0.390
O 0.373 0.310 0.102
O 0.607 0.688 0.893
O 0.626 0.679 0.612
O 0.063 0.215 0.351
O 0.106 0.122 0.078
O 0.561 0.302 0.873
O 0.562 0.277 0.627
O 0.453 0.709 0.379
O 0.440 0.719 0.130
O 0.949 0.790 0.876
O 0.952 0.781 0.633
O 0.828 0.478 0.753
O 0.185 0.521 0.257
O 0.685 0.979 0.749
O 0.336 0.009 0.258
Zn has 4 or 5 O at 1.90–2.12 Å; Ag has 5 to 7 O at 2.28–2.74 Å (uncounted ones from 2.79); As has 4 O at 1.66–1.71 Å.
Volume 12.85 Å³/atom. Energy +8.8 meV/atom.
By those neighbours, the Zn polyhedra share corners with one another and form chains; the Ag polyhedra share corners, edges and faces with one another and form chains; no two As share an anion. All the bonds between cations and anions together form a three-dimensional network.

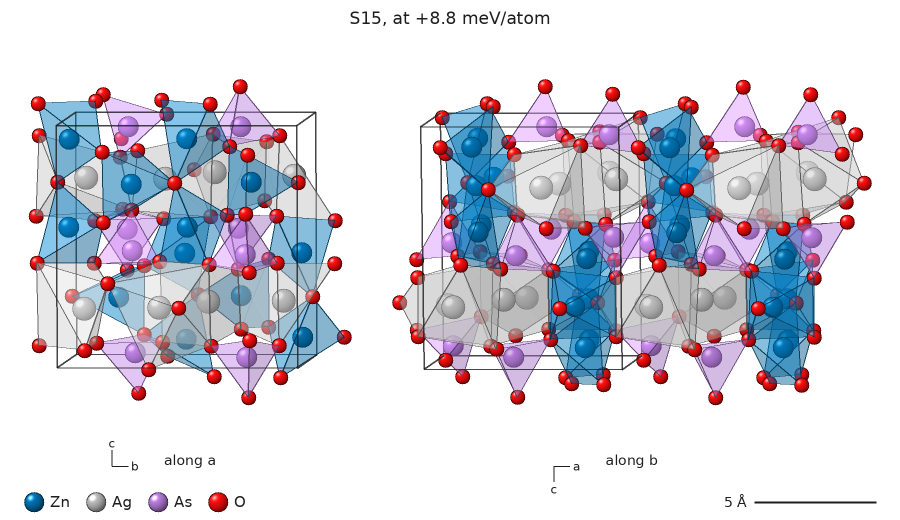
S15, at +8.8 meV/atom, seen along a (left) and along b (right), with its conventional cell outlined. Polyhedra are drawn round Zn, Ag and As.

S16, with 16 atoms in the cell that was calculated:
P1; a 5.314, b 6.238, c 6.675, α 75.9, β 88.7, γ 81.6
Zn 0.766 0.678 0.820
Zn 0.253 0.819 0.030
Zn 0.825 0.180 0.680
Ag 0.240 0.829 0.536
Ag 0.349 0.271 0.365
As 0.289 0.310 0.880
As 0.793 0.635 0.324
O 0.107 0.656 0.289
O 0.424 0.530 0.900
O 0.774 0.359 0.392
O 0.639 0.751 0.098
O 0.262 0.122 0.104
O 0.454 0.172 0.719
O 0.989 0.403 0.783
O 0.007 0.895 0.799
O 0.675 0.768 0.505
Zn has 4 or 5 O at 1.89–2.25 Å; Ag has 3 or 4 O at 2.21–2.49 Å; As has 4 O at 1.67–1.70 Å.
Volume 13.27 Å³/atom. Energy +8.9 meV/atom.
By those neighbours, the Zn polyhedra share corners and edges with one another and form sheets; the Ag polyhedra share corners with one another and form isolated groups; no two As share an anion. All the bonds between cations and anions together form a three-dimensional network.

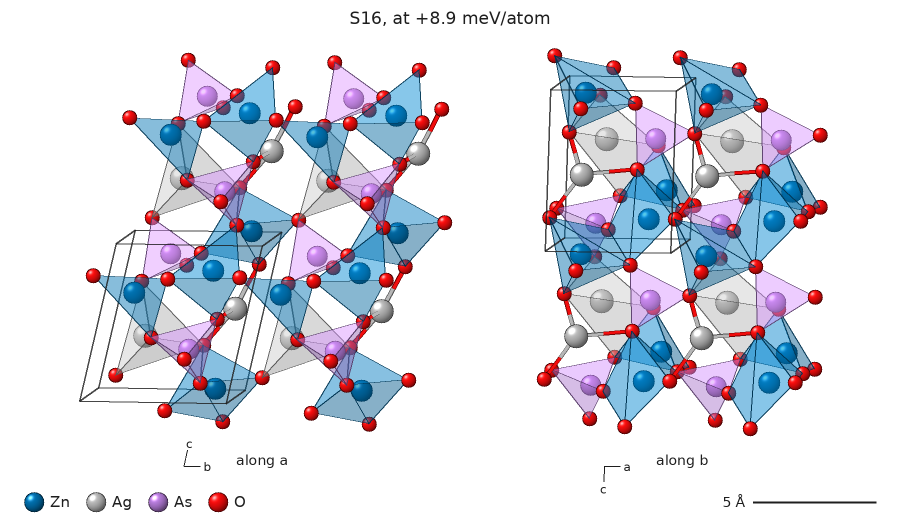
S16, at +8.9 meV/atom, seen along a (left) and along b (right), with its conventional cell outlined. Polyhedra are drawn round Zn, Ag and As where four to nine neighbours enclose it.

S17, with 64 atoms in the cell that was calculated:
P1; a 7.837, b 9.824, c 10.464, α 90.8, β 91.1, γ 90.6
Zn 0.905 0.578 0.762
Zn 0.197 0.735 0.924
Zn 0.172 0.743 0.575
Zn 0.710 0.259 0.072
Zn 0.682 0.261 0.421
Zn 0.312 0.246 0.914
Zn 0.303 0.253 0.561
Zn 0.807 0.765 0.068
Zn 0.796 0.762 0.419
Zn 0.724 0.035 0.246
Zn 0.255 0.496 0.745
Zn 0.781 0.531 0.247
Ag 0.453 0.736 0.251
Ag 0.403 0.361 0.253
Ag 0.595 0.188 0.736
Ag 0.112 0.812 0.252
Ag 0.661 0.827 0.772
Ag 0.145 0.162 0.220
Ag 0.958 0.241 0.738
Ag 0.242 0.964 0.738
As 0.561 0.546 0.554
As 0.570 0.530 0.973
As 0.443 0.970 0.044
As 0.455 0.968 0.480
As 0.947 0.035 0.502
As 0.946 0.029 0.946
As 0.065 0.460 0.032
As 0.037 0.462 0.467
O 0.205 0.368 0.420
O 0.223 0.348 0.065
O 0.704 0.613 0.661
O 0.735 0.636 0.931
O 0.290 0.859 0.447
O 0.303 0.964 0.162
O 0.785 0.136 0.545
O 0.799 0.037 0.828
O 0.611 0.368 0.934
O 0.559 0.376 0.544
O 0.050 0.630 0.442
O 0.115 0.622 0.067
O 0.988 0.865 0.981
O 0.928 0.870 0.547
O 0.424 0.132 0.442
O 0.485 0.128 0.993
O 0.366 0.594 0.598
O 0.390 0.575 0.899
O 0.630 0.910 0.107
O 0.617 0.915 0.386
O 0.121 0.099 0.577
O 0.129 0.099 0.896
O 0.893 0.414 0.115
O 0.862 0.408 0.385
O 0.498 0.959 0.637
O 0.390 0.864 0.922
O 0.886 0.113 0.079
O 0.952 0.035 0.340
O 0.019 0.438 0.625
O 0.026 0.441 0.873
O 0.557 0.545 0.135
O 0.613 0.615 0.413
O 0.637 0.221 0.244
O 0.324 0.304 0.740
O 0.844 0.721 0.241
O 0.115 0.687 0.750
Zn has 4 to 6 O at 1.89–2.33 Å (uncounted ones from 2.34); Ag has 4 to 6 O at 2.28–2.75 Å (uncounted ones from 2.74); As has 4 O at 1.67–1.71 Å.
Volume 12.58 Å³/atom. Energy +9.0 meV/atom.
By those neighbours, the Zn polyhedra share corners, edges and faces with one another and form a three-dimensional network; the Ag polyhedra share corners and edges with one another and form chains; no two As share an anion. All the bonds between cations and anions together form a three-dimensional network.

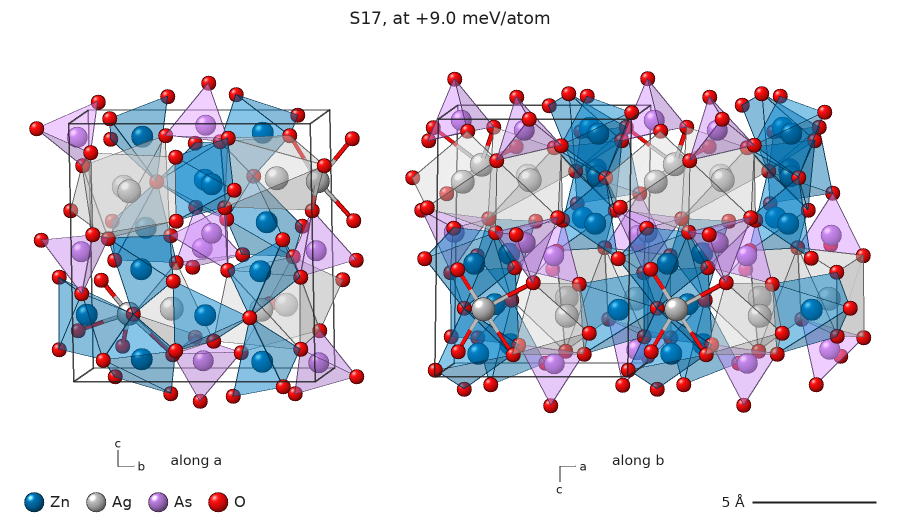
S17, at +9.0 meV/atom, seen along a (left) and along b (right), with its conventional cell outlined. Polyhedra are drawn round Zn, Ag and As where four to nine neighbours enclose it.

S18, with 64 atoms in the cell that was calculated:
P1; a 8.308, b 9.951, c 10.096, α 89.9, β 89.6, γ 86.5
Zn 0.273 0.941 0.209
Zn 0.259 0.588 0.205
Zn 0.752 0.084 0.787
Zn 0.775 0.429 0.787
Zn 0.247 0.935 0.712
Zn 0.249 0.577 0.718
Zn 0.733 0.073 0.286
Zn 0.772 0.416 0.292
Zn 0.298 0.746 0.447
Zn 0.808 0.244 0.551
Zn 0.237 0.766 0.951
Zn 0.713 0.252 0.050
Ag 0.423 0.258 0.314
Ag 0.590 0.750 0.173
Ag 0.096 0.268 0.826
Ag 0.932 0.753 0.675
Ag 0.129 0.260 0.153
Ag 0.871 0.736 0.346
Ag 0.381 0.235 0.648
Ag 0.651 0.750 0.841
As 0.937 0.563 0.031
As 0.928 0.980 0.030
As 0.065 0.018 0.459
As 0.099 0.443 0.471
As 0.586 0.522 0.535
As 0.581 0.937 0.529
As 0.421 0.052 0.959
As 0.434 0.470 0.962
O 0.330 0.422 0.829
O 0.293 0.090 0.833
O 0.785 0.678 0.042
O 0.816 0.938 0.161
O 0.251 0.327 0.465
O 0.161 0.073 0.324
O 0.684 0.569 0.672
O 0.606 0.065 0.637
O 0.862 0.932 0.880
O 0.958 0.500 0.878
O 0.360 0.426 0.111
O 0.356 0.099 0.111
O 0.345 0.760 0.258
O 0.660 0.569 0.386
O 0.068 0.507 0.623
O 0.126 0.072 0.605
O 0.111 0.636 0.062
O 0.119 0.918 0.051
O 0.869 0.079 0.447
O 0.929 0.366 0.432
O 0.393 0.587 0.550
O 0.404 0.872 0.571
O 0.593 0.129 0.933
O 0.629 0.409 0.948
O 0.121 0.571 0.363
O 0.079 0.848 0.456
O 0.552 0.993 0.373
O 0.595 0.352 0.534
O 0.434 0.637 0.956
O 0.448 0.884 0.956
O 0.927 0.151 0.025
O 0.920 0.435 0.140
O 0.843 0.249 0.737
O 0.182 0.761 0.766
O 0.676 0.255 0.235
O 0.729 0.817 0.541
Zn has 4 or 5 O at 1.90–2.17 Å; Ag has 2 to 5 O at 2.17–2.76 Å (uncounted ones from 2.67); As has 4 O at 1.65–1.70 Å.
Volume 13.02 Å³/atom. Energy +9.1 meV/atom.
By those neighbours, the Zn polyhedra share corners with one another and form chains; the Ag polyhedra share corners and edges with one another and form isolated groups; no two As share an anion. All the bonds between cations and anions together form a three-dimensional network.

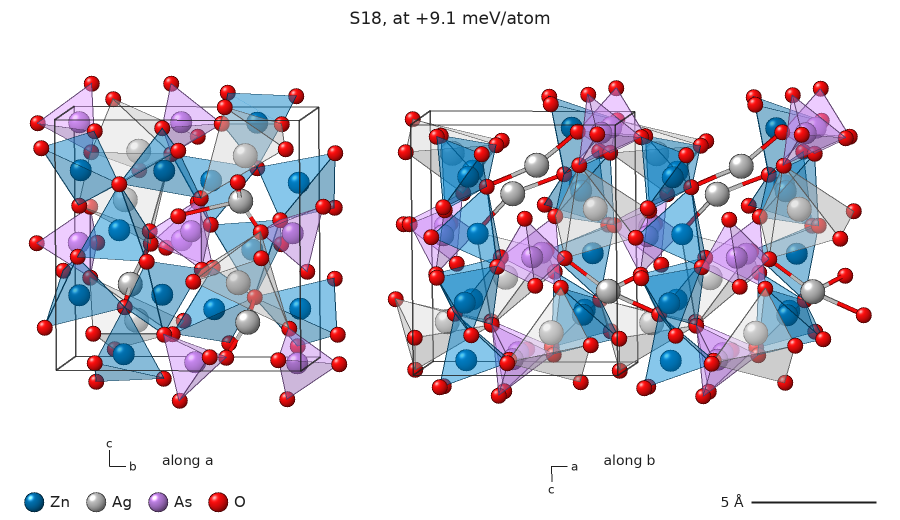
S18, at +9.1 meV/atom, seen along a (left) and along b (right), with its conventional cell outlined. Polyhedra are drawn round Zn, Ag and As where four to nine neighbours enclose it.

S19, with 64 atoms in the cell that was calculated:
P1; a 9.070, b 9.673, c 9.718, α 90.7, β 91.8, γ 91.9
Zn 0.300 0.516 0.508
Zn 0.693 0.501 0.027
Zn 0.187 0.015 0.497
Zn 0.786 0.008 0.996
Zn 0.089 0.504 0.738
Zn 0.444 0.525 0.809
Zn 0.039 0.060 0.225
Zn 0.415 0.995 0.250
Zn 0.743 0.204 0.252
Zn 0.312 0.253 0.730
Zn 0.720 0.718 0.746
Zn 0.140 0.779 0.246
Ag 0.731 0.846 0.303
Ag 0.331 0.338 0.226
Ag 0.766 0.396 0.720
Ag 0.145 0.893 0.800
Ag 0.444 0.880 0.875
Ag 0.809 0.047 0.634
Ag 0.671 0.556 0.399
Ag 0.068 0.456 0.145
As 0.510 0.233 0.486
As 0.005 0.322 0.444
As 0.942 0.725 0.978
As 0.422 0.677 0.117
As 0.469 0.821 0.562
As 0.979 0.738 0.522
As 0.051 0.210 0.921
As 0.527 0.208 0.997
O 0.461 0.648 0.574
O 0.816 0.671 0.574
O 0.795 0.818 0.922
O 0.474 0.846 0.123
O 0.349 0.169 0.549
O 0.032 0.151 0.423
O 0.043 0.381 0.897
O 0.667 0.301 0.081
O 0.151 0.412 0.381
O 0.475 0.395 0.435
O 0.560 0.575 0.165
O 0.883 0.596 0.078
O 0.118 0.639 0.569
O 0.509 0.866 0.402
O 0.596 0.069 0.921
O 0.896 0.124 0.869
O 0.961 0.742 0.348
O 0.604 0.872 0.679
O 0.400 0.154 0.107
O 0.084 0.204 0.093
O 0.983 0.356 0.610
O 0.644 0.220 0.604
O 0.365 0.649 0.952
O 0.016 0.674 0.831
O 0.184 0.133 0.830
O 0.456 0.315 0.881
O 0.557 0.143 0.344
O 0.853 0.356 0.345
O 0.059 0.835 0.063
O 0.282 0.636 0.223
O 0.313 0.893 0.614
O 0.005 0.904 0.580
O 0.209 0.964 0.302
O 0.827 0.035 0.189
O 0.287 0.446 0.696
O 0.653 0.553 0.838
Zn has 4 or 5 O at 1.90–2.17 Å; Ag has 3 to 5 O at 2.20–2.76 Å (uncounted ones from 2.77); As has 4 O at 1.65–1.72 Å.
Volume 13.31 Å³/atom. Energy +9.1 meV/atom.
By those neighbours, the Zn polyhedra share corners and edges with one another and form a three-dimensional network; the Ag polyhedra share corners with one another and form isolated groups; no two As share an anion. All the bonds between cations and anions together form a three-dimensional network.

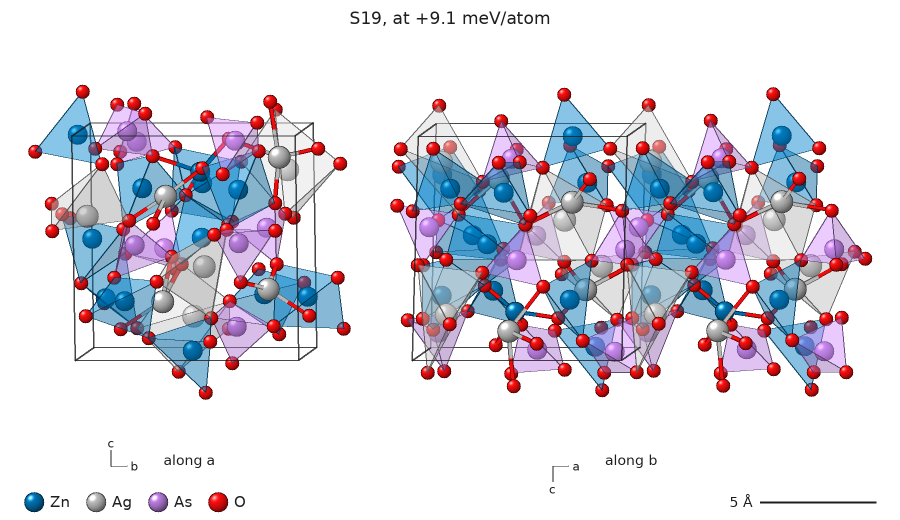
S19, at +9.1 meV/atom, seen along a (left) and along b (right), with its conventional cell outlined. Polyhedra are drawn round Zn, Ag and As where four to nine neighbours enclose it.

The lowest state's formation energy from the elements is -1.352 eV per atom. It lies at +31.4 meV/atom against the lowest mixture of the competing phases that were tried. At 0 K in this potential, Zn3Ag2As2O9 is unstable against decomposition into Ag3AsO4, Zn4As2O9 and Zn7As2O12. In this potential, at 100 and 200 K Zn3Ag2As2O9 is unstable, and would split into Ag3AsO4, Zn4As2O9 and Zn7As2O12; at 300, 450, 600 and 750 K it is unstable, and would split into Ag3AsO4, Zn4As2O9 and ZnO; at 900 K it is unstable, and would split into Ag, Ag3AsO4, Zn4As2O9 and O2 gas.
